# The electronic properties of each polymorph of Si3SnGeO9

The nominal charges in Si3SnGeO9 are Si +4, Sn +2, Ge +4 and O -2. A search with a learned interatomic potential found its low states, of which a few were chosen to stand for the rest. The states were relaxed in DFT (VASP 6.6.1, r²SCAN+rVV10, PAW, a cutoff of 600 eV, no spin-orbit coupling and no U), keeping their symmetry. They were picked by the potential's energies, as the lowest states of the close polymorphs and of some unlike ones, with samples of the orderings, so some low states are left out. The relaxations used a coarser k-mesh than the final energies and bands. A structure is given by its space group, its conventional cell in Å and degrees, and one atom of each site, with its Wyckoff position and fractional coordinates. Wave vectors and meshes refer to the primitive cell that was calculated, which isn't always the one printed. An atom's neighbours are those within 1.2 times the distance of its nearest, with each distance scaled by the two atoms' covalent radii, and any within the sum of those radii.

The states, with their space group (at a looser tolerance than in the listed structures), their energy in meV per atom above the lowest in DFT and in the learned potential, their volume in Å³/atom, and their r²SCAN+rVV10 gap in eV:
F1-1 (one ordering of polymorph F1), P-1: 0.0, 0.0, 14.12, 3.19 (5.67 in the hybrid)
F1-28 (an ordering of polymorph F1), P1: +1.6, +1.1, 14.13, 3.33 (5.80 in the hybrid)
F1-127 (an ordering of polymorph F1), P1: +2.7, +1.9, 14.08, 3.48 (5.92 in the hybrid)
F1-208 (an ordering of polymorph F1), P1: +3.1, +2.3, 14.14, 3.50 (5.92 in the hybrid)
F1-SQS (a special quasirandom structure of polymorph F1), P1: +3.2, +2.8, 14.17, 3.35 (5.81 in the hybrid)
F2-1 (one ordering of polymorph F2), P-1: +4.0, +1.3, 14.83, 3.64 (6.00 in the hybrid)
F2-19 (an ordering of polymorph F2), P1: +5.4, +2.4, 14.82, 3.65 (6.03 in the hybrid)
F2-123 (an ordering of polymorph F2), P1: +6.2, +3.1, 14.84, 3.55 (5.96 in the hybrid)
F2-205 (an ordering of polymorph F2), P1: +6.4, +3.5, 14.68, 3.58 (6.01 in the hybrid)
F3-1 (one ordering of polymorph F3), P1: +6.8, +3.1, 15.13, 3.38 (5.81 in the hybrid)
S736 (an ordered state), P21: +6.8, +5.3, 14.86, 4.02 (6.50 in the hybrid)
S689 (an ordered state), P1: +7.1, +3.7, 15.08, 3.57 (5.93 in the hybrid)
F3-83 (an ordering of polymorph F3), P1: +8.1, +5.0, 14.98, 3.60 (5.98 in the hybrid)
F3-24 (an ordering of polymorph F3), P1: +8.3, +4.4, 15.06, 3.55 (5.95 in the hybrid)
S737 (an ordered state of polymorph S738), P-1: +9.1, +5.3, 15.02, 3.59 (5.95 in the hybrid)
S738 (an ordered state), P1: +9.6, +5.4, 15.11, 3.50 (5.88 in the hybrid)
S724 (an ordered state), P-1: +10.2, +4.6, 15.52, 3.41 (5.77 in the hybrid)
F3-197 (an ordering of polymorph F3), P1: +10.3, +5.4, 15.03, 3.51 (5.90 in the hybrid)
S734 (an ordered state), P1: +10.5, +5.2, 15.40, 3.28 (5.69 in the hybrid)
S2033 (an ordered state), C2: +11.6, +34.8, 11.56, 3.84 (6.24 in the hybrid)
S1131 (an ordered state), P-1: +20.9, +24.6, 13.57, 3.63 (6.09 in the hybrid)
S1242 (an ordered state), P-1: +29.1, +27.6, 14.77, 3.75 (6.13 in the hybrid)
The hybrid's share of exact exchange is 1/ε∞. For S689, S1131, S1242, S2033, F1-127, F1-28, F1-208, F2-1, F2-123, F2-19, F2-205, F3-1, F3-197, F3-24, F3-83, S724, S734, S736, S737 and S738 it was taken from another low structure's ε∞. Any other ordering takes its framework's.

The polymorphs in DFT, with the static energy of the lowest state calculated for each, in meV per atom above the lowest of all and then against the competing mixture:
F1: 0.0, +53.0
F2: +4.0, +57.0
F3: +6.8, +59.8
S736: +6.8, +59.8
S689: +7.1, +60.1
S738: +9.1, +62.0
S724: +10.2, +63.2
S734: +10.5, +63.5
S2033: +11.6, +64.6
S1131: +20.9, +73.9
S1242: +29.1, +82.0
In static DFT Si3SnGeO9 lies 53.0 meV/atom above GeO2, SiO2, SnO2 and Sn, which are DFT's lowest mixture of the solids that the potential put in a mixture at any temperature. With the potential's free energies shifted by DFT, the lowest polymorph with DFT and its free energy above the products in meV per atom are F1 at +49.5 at 100 K, F1 at +44.7 at 300 K, F1 at +40.3 at 450 K, F1 at +35.8 at 600 K and F1 at +26.5 at 900 K. On that basis, at 100, 300, 450, 600 and 900 K Si3SnGeO9 is unstable, and would split into SiO2 and SnGeO3.

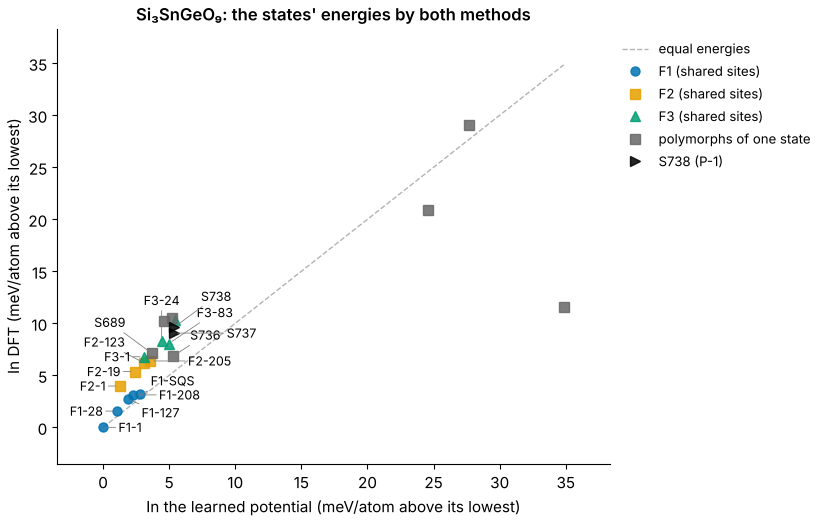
The static energies of the 22 states relaxed in r²SCAN+rVV10 against the learned potential's, by polymorph. Both put F1-1 lowest. After a common shift the two differ by 5.7 meV/atom, as a root mean square.

## Each polymorph's properties

Each polymorph has its own properties, averaged over its own orderings and no others. An ordering's share is the potential's, for all the orderings that it stands for, times the Boltzmann factor of what DFT changes in the energy of its cell. Where one ordering's DFT energy is rough, its polymorph keeps the potential's shares, and DFT moves no weight. An error of 1 meV per atom in a large cell is several kT, so DFT's shares can fall on one ordering by chance, and the average under the potential's own shares follows in brackets. The spread is that over the orderings. The polymorphs' properties are for static structures, with no thermal expansion and no shift of the gap by vibrations.

Polymorph F1 at 100 K: F1-1 99%. That is 1.0 effective orderings, and DFT moved 16% of the weight.
volume: 14.12 Å³/atom, spread 0.00 (14.12)
r²SCAN+rVV10 gap: 3.192 eV, spread 0.012 (3.214)
r²SCAN+rVV10 direct gap: 3.389 eV, spread 0.016 (3.417)
gap in the hybrid: 5.676 eV, spread 0.012 (5.696)
mean inverse hole mass: 0.14 per electron mass, spread 0.01 (0.15)
mean inverse electron mass: 1.12 per electron mass, spread 0.00 (1.11)
framework's ε∞: 2.83

Polymorph F1 at 200 K: F1-1 55%, F1-28 42%, F1-127 2.7%. That is 2.1 effective orderings, and DFT moved 37% of the weight.
volume: 14.12 Å³/atom, spread 0.01 (14.12)
r²SCAN+rVV10 gap: 3.257 eV, spread 0.078 (3.324)
r²SCAN+rVV10 direct gap: 3.472 eV, spread 0.096 (3.552)
gap in the hybrid: 5.736 eV, spread 0.070 (5.795)
mean inverse hole mass: 0.16 per electron mass, spread 0.03 (0.18)
mean inverse electron mass: 1.11 per electron mass, spread 0.04 (1.13)
framework's ε∞: 2.83, over 55% of the weight

Polymorph F1 at 300 K: F1-28 66%, F1-1 17%, F1-127 13%, F1-208 4.7%. That is 2.1 effective orderings, and DFT moved 15% of the weight.
volume: 14.12 Å³/atom, spread 0.02 (14.12)
r²SCAN+rVV10 gap: 3.332 eV, spread 0.086 (3.371)
r²SCAN+rVV10 direct gap: 3.560 eV, spread 0.094 (3.601)
gap in the hybrid: 5.801 eV, spread 0.071 (5.833)
mean inverse hole mass: 0.18 per electron mass, spread 0.02 (0.19)
mean inverse electron mass: 1.14 per electron mass, spread 0.09 (1.17)
framework's ε∞: 2.83, over 17% of the weight

Polymorph F1 at 450 K: F1-28 57%, F1-127 23%, F1-208 15%, F1-1 4.8%. That is 2.5 effective orderings, and DFT moved 12% of the weight.
volume: 14.12 Å³/atom, spread 0.02 (14.12)
r²SCAN+rVV10 gap: 3.382 eV, spread 0.087 (3.405)
r²SCAN+rVV10 direct gap: 3.612 eV, spread 0.086 (3.635)
gap in the hybrid: 5.841 eV, spread 0.067 (5.858)
mean inverse hole mass: 0.19 per electron mass, spread 0.02 (0.18)
mean inverse electron mass: 1.19 per electron mass, spread 0.12 (1.22)
framework's ε∞: 2.83, over 4.8% of the weight

Polymorph F1 at 600 K: F1-28 47%, F1-127 26%, F1-208 25%, F1-1 2.2%. That is 2.9 effective orderings, and DFT moved 9.0% of the weight.
volume: 14.12 Å³/atom, spread 0.03 (14.12)
r²SCAN+rVV10 gap: 3.407 eV, spread 0.086 (3.423)
r²SCAN+rVV10 direct gap: 3.636 eV, spread 0.082 (3.652)
gap in the hybrid: 5.859 eV, spread 0.064 (5.871)
mean inverse hole mass: 0.18 per electron mass, spread 0.01 (0.18)
mean inverse electron mass: 1.22 per electron mass, spread 0.13 (1.24)
framework's ε∞: 2.83, over 2.2% of the weight

Polymorph F1 at 750 K: F1-28 39%, F1-208 32%, F1-127 27%, F1-1 1.3%. That is 3.0 effective orderings, and DFT moved 6.8% of the weight.
volume: 14.12 Å³/atom, spread 0.03 (14.12)
r²SCAN+rVV10 gap: 3.422 eV, spread 0.083 (3.434)
r²SCAN+rVV10 direct gap: 3.651 eV, spread 0.079 (3.662)
gap in the hybrid: 5.870 eV, spread 0.061 (5.879)
mean inverse hole mass: 0.18 per electron mass, spread 0.01 (0.18)
mean inverse electron mass: 1.24 per electron mass, spread 0.13 (1.26)
framework's ε∞: 2.83, over 1.3% of the weight

Polymorph F1 at 900 K: F1-208 37%, F1-28 34%, F1-127 28%. That is 3.0 effective orderings, and DFT moved 5.3% of the weight.
volume: 14.12 Å³/atom, spread 0.03 (14.12)
r²SCAN+rVV10 gap: 3.431 eV, spread 0.081 (3.441)
r²SCAN+rVV10 direct gap: 3.660 eV, spread 0.076 (3.668)
gap in the hybrid: 5.877 eV, spread 0.059 (5.884)
mean inverse hole mass: 0.18 per electron mass, spread 0.01 (0.18)
mean inverse electron mass: 1.26 per electron mass, spread 0.12 (1.27)
framework's ε∞: 2.83, over 0.9% of the weight

Polymorph F1 at 1050 K: F1-208 41%, F1-28 31%, F1-127 27%. That is 3.0 effective orderings, and DFT moved 4.3% of the weight.
volume: 14.12 Å³/atom, spread 0.03 (14.12)
r²SCAN+rVV10 gap: 3.438 eV, spread 0.078 (3.445)
r²SCAN+rVV10 direct gap: 3.666 eV, spread 0.073 (3.673)
gap in the hybrid: 5.882 eV, spread 0.057 (5.887)
mean inverse hole mass: 0.18 per electron mass, spread 0.01 (0.18)
mean inverse electron mass: 1.27 per electron mass, spread 0.12 (1.28)
framework's ε∞: 2.83, over 0.7% of the weight

Polymorph F1 at 1200 K: F1-208 44%, F1-28 28%, F1-127 27%. That is 2.9 effective orderings, and DFT moved 3.6% of the weight.
volume: 14.12 Å³/atom, spread 0.03 (14.12)
r²SCAN+rVV10 gap: 3.443 eV, spread 0.076 (3.449)
r²SCAN+rVV10 direct gap: 3.670 eV, spread 0.071 (3.676)
gap in the hybrid: 5.885 eV, spread 0.055 (5.889)
mean inverse hole mass: 0.18 per electron mass, spread 0.01 (0.18)
mean inverse electron mass: 1.28 per electron mass, spread 0.12 (1.29)
framework's ε∞: 2.83, over 0.6% of the weight

Polymorph F1 at 1500 K: F1-208 48%, F1-127 27%, F1-28 25%. That is 2.8 effective orderings, and DFT moved 2.6% of the weight.
volume: 14.12 Å³/atom, spread 0.03 (14.12)
r²SCAN+rVV10 gap: 3.449 eV, spread 0.073 (3.454)
r²SCAN+rVV10 direct gap: 3.676 eV, spread 0.068 (3.681)
gap in the hybrid: 5.889 eV, spread 0.052 (5.893)
mean inverse hole mass: 0.18 per electron mass, spread 0.01 (0.18)
mean inverse electron mass: 1.29 per electron mass, spread 0.12 (1.29)
framework's ε∞: 2.83, over 0.4% of the weight

Polymorph F1 at 1800 K: F1-208 51%, F1-127 26%, F1-28 23%. That is 2.6 effective orderings, and DFT moved 2.1% of the weight.
volume: 14.12 Å³/atom, spread 0.03 (14.12)
r²SCAN+rVV10 gap: 3.453 eV, spread 0.071 (3.457)
r²SCAN+rVV10 direct gap: 3.680 eV, spread 0.066 (3.683)
gap in the hybrid: 5.892 eV, spread 0.051 (5.895)
mean inverse hole mass: 0.18 per electron mass, spread 0.01 (0.18)
mean inverse electron mass: 1.29 per electron mass, spread 0.11 (1.30)
framework's ε∞: 2.83, over 0.3% of the weight

Polymorph F2 at 100 K: F2-1 96%, F2-19 4.2%. That is 1.1 effective orderings, and DFT moved 14% of the weight.
volume: 14.83 Å³/atom, spread 0.00 (14.83)
r²SCAN+rVV10 gap: 3.643 eV, spread 0.004 (3.644)
r²SCAN+rVV10 direct gap: 4.025 eV, spread 0.066 (3.978)
gap in the hybrid: 6.004 eV, spread 0.005 (6.007)
mean inverse hole mass: 0.31 per electron mass, spread 0.01 (0.30)
mean inverse electron mass: 1.53 per electron mass, spread 0.04 (1.50)

Polymorph F2 at 200 K: F2-19 56%, F2-1 26%, F2-123 12%, F2-205 5.1%. That is 2.5 effective orderings, and DFT moved 14% of the weight.
volume: 14.82 Å³/atom, spread 0.03 (14.82)
r²SCAN+rVV10 gap: 3.635 eV, spread 0.035 (3.632)
r²SCAN+rVV10 direct gap: 3.786 eV, spread 0.154 (3.740)
gap in the hybrid: 6.011 eV, spread 0.021 (6.010)
mean inverse hole mass: 0.26 per electron mass, spread 0.03 (0.26)
mean inverse electron mass: 1.40 per electron mass, spread 0.09 (1.37)

Polymorph F2 at 300 K: F2-19 51%, F2-123 25%, F2-205 18%, F2-1 5.7%. That is 2.8 effective orderings, and DFT moved 5.6% of the weight.
volume: 14.80 Å³/atom, spread 0.06 (14.81)
r²SCAN+rVV10 gap: 3.616 eV, spread 0.045 (3.613)
r²SCAN+rVV10 direct gap: 3.700 eV, spread 0.093 (3.690)
gap in the hybrid: 6.005 eV, spread 0.026 (6.003)
mean inverse hole mass: 0.25 per electron mass, spread 0.02 (0.24)
mean inverse electron mass: 1.37 per electron mass, spread 0.07 (1.36)

Polymorph F2 at 450 K: F2-19 37%, F2-205 32%, F2-123 30%, F2-1 1.5%. That is 3.1 effective orderings, and DFT moved 4.3% of the weight.
volume: 14.78 Å³/atom, spread 0.07 (14.79)
r²SCAN+rVV10 gap: 3.601 eV, spread 0.043 (3.600)
r²SCAN+rVV10 direct gap: 3.674 eV, spread 0.060 (3.671)
gap in the hybrid: 6.000 eV, spread 0.026 (5.999)
mean inverse hole mass: 0.24 per electron mass, spread 0.02 (0.24)
mean inverse electron mass: 1.38 per electron mass, spread 0.08 (1.37)

Polymorph F2 at 600 K: F2-205 40%, F2-123 30%, F2-19 29%. That is 3.0 effective orderings, and DFT moved 3.6% of the weight.
volume: 14.77 Å³/atom, spread 0.07 (14.77)
r²SCAN+rVV10 gap: 3.595 eV, spread 0.041 (3.594)
r²SCAN+rVV10 direct gap: 3.666 eV, spread 0.049 (3.664)
gap in the hybrid: 5.999 eV, spread 0.025 (5.997)
mean inverse hole mass: 0.23 per electron mass, spread 0.01 (0.23)
mean inverse electron mass: 1.39 per electron mass, spread 0.08 (1.38)

Polymorph F2 at 750 K: F2-205 45%, F2-123 30%, F2-19 25%. That is 2.8 effective orderings, and DFT moved 3.1% of the weight.
volume: 14.76 Å³/atom, spread 0.08 (14.77)
r²SCAN+rVV10 gap: 3.592 eV, spread 0.038 (3.591)
r²SCAN+rVV10 direct gap: 3.662 eV, spread 0.043 (3.661)
gap in the hybrid: 5.998 eV, spread 0.025 (5.997)
mean inverse hole mass: 0.23 per electron mass, spread 0.01 (0.23)
mean inverse electron mass: 1.40 per electron mass, spread 0.08 (1.39)

Polymorph F2 at 900 K: F2-205 49%, F2-123 29%, F2-19 22%. That is 2.7 effective orderings, and DFT moved 2.6% of the weight.
volume: 14.76 Å³/atom, spread 0.08 (14.76)
r²SCAN+rVV10 gap: 3.590 eV, spread 0.037 (3.590)
r²SCAN+rVV10 direct gap: 3.660 eV, spread 0.040 (3.659)
gap in the hybrid: 5.998 eV, spread 0.024 (5.997)
mean inverse hole mass: 0.23 per electron mass, spread 0.01 (0.23)
mean inverse electron mass: 1.40 per electron mass, spread 0.08 (1.40)

Polymorph F2 at 1050 K: F2-205 51%, F2-123 29%, F2-19 20%. That is 2.6 effective orderings, and DFT moved 2.3% of the weight.
volume: 14.75 Å³/atom, spread 0.08 (14.76)
r²SCAN+rVV10 gap: 3.589 eV, spread 0.035 (3.588)
r²SCAN+rVV10 direct gap: 3.659 eV, spread 0.038 (3.658)
gap in the hybrid: 5.998 eV, spread 0.024 (5.997)
mean inverse hole mass: 0.23 per electron mass, spread 0.01 (0.23)
mean inverse electron mass: 1.41 per electron mass, spread 0.08 (1.40)

Polymorph F2 at 1200 K: F2-205 53%, F2-123 28%, F2-19 19%. That is 2.5 effective orderings, and DFT moved 2.0% of the weight.
volume: 14.75 Å³/atom, spread 0.08 (14.75)
r²SCAN+rVV10 gap: 3.588 eV, spread 0.035 (3.587)
r²SCAN+rVV10 direct gap: 3.658 eV, spread 0.037 (3.657)
gap in the hybrid: 5.998 eV, spread 0.024 (5.997)
mean inverse hole mass: 0.23 per electron mass, spread 0.01 (0.23)
mean inverse electron mass: 1.41 per electron mass, spread 0.08 (1.41)

Polymorph F2 at 1500 K: F2-205 56%, F2-123 27%, F2-19 17%. That is 2.4 effective orderings, and DFT moved 1.6% of the weight.
volume: 14.75 Å³/atom, spread 0.08 (14.75)
r²SCAN+rVV10 gap: 3.587 eV, spread 0.033 (3.587)
r²SCAN+rVV10 direct gap: 3.657 eV, spread 0.035 (3.656)
gap in the hybrid: 5.998 eV, spread 0.023 (5.997)
mean inverse hole mass: 0.23 per electron mass, spread 0.01 (0.23)
mean inverse electron mass: 1.41 per electron mass, spread 0.08 (1.41)

Polymorph F2 at 1800 K: F2-205 57%, F2-123 27%, F2-19 16%. That is 2.3 effective orderings, and DFT moved 1.3% of the weight.
volume: 14.74 Å³/atom, spread 0.08 (14.74)
r²SCAN+rVV10 gap: 3.586 eV, spread 0.032 (3.586)
r²SCAN+rVV10 direct gap: 3.656 eV, spread 0.033 (3.656)
gap in the hybrid: 5.998 eV, spread 0.023 (5.997)
mean inverse hole mass: 0.23 per electron mass, spread 0.01 (0.23)
mean inverse electron mass: 1.42 per electron mass, spread 0.08 (1.42)

Polymorph F3 at 100 K: F3-1 93%, F3-83 5.4%, F3-24 2.0%. That is 1.2 effective orderings, and DFT moved 5.3% of the weight.
volume: 15.12 Å³/atom, spread 0.03 (15.12)
r²SCAN+rVV10 gap: 3.393 eV, spread 0.054 (3.386)
r²SCAN+rVV10 direct gap: 3.668 eV, spread 0.015 (3.668)
gap in the hybrid: 5.819 eV, spread 0.043 (5.814)
mean inverse hole mass: 0.23 per electron mass, spread 0.01 (0.23)
mean inverse electron mass: 1.48 per electron mass, spread 0.03 (1.48)

Polymorph F3 at 200 K: F3-83 59%, F3-1 22%, F3-24 19%. That is 2.3 effective orderings, and DFT moved 46% of the weight.
volume: 15.03 Å³/atom, spread 0.06 (15.07)
r²SCAN+rVV10 gap: 3.539 eV, spread 0.088 (3.493)
r²SCAN+rVV10 direct gap: 3.632 eV, spread 0.028 (3.618)
gap in the hybrid: 5.935 eV, spread 0.069 (5.903)
mean inverse hole mass: 0.25 per electron mass, spread 0.02 (0.22)
mean inverse electron mass: 1.40 per electron mass, spread 0.04 (1.41)

Polymorph F3 at 300 K: F3-83 68%, F3-24 24%, F3-1 7.4%, F3-197 1.3%. That is 1.9 effective orderings, and DFT moved 44% of the weight.
volume: 15.01 Å³/atom, spread 0.04 (15.04)
r²SCAN+rVV10 gap: 3.568 eV, spread 0.059 (3.534)
r²SCAN+rVV10 direct gap: 3.623 eV, spread 0.025 (3.595)
gap in the hybrid: 5.958 eV, spread 0.045 (5.932)
mean inverse hole mass: 0.25 per electron mass, spread 0.02 (0.23)
mean inverse electron mass: 1.39 per electron mass, spread 0.03 (1.38)

Polymorph F3 at 450 K: F3-83 64%, F3-24 24%, F3-197 8.1%, F3-1 3.2%. That is 2.1 effective orderings, and DFT moved 40% of the weight.
volume: 15.01 Å³/atom, spread 0.04 (15.03)
r²SCAN+rVV10 gap: 3.571 eV, spread 0.046 (3.538)
r²SCAN+rVV10 direct gap: 3.615 eV, spread 0.030 (3.581)
gap in the hybrid: 5.960 eV, spread 0.035 (5.932)
mean inverse hole mass: 0.25 per electron mass, spread 0.02 (0.23)
mean inverse electron mass: 1.38 per electron mass, spread 0.02 (1.36)

Polymorph F3 at 600 K: F3-83 57%, F3-24 22%, F3-197 19%, F3-1 1.9%. That is 2.5 effective orderings, and DFT moved 36% of the weight.
volume: 15.01 Å³/atom, spread 0.04 (15.03)
r²SCAN+rVV10 gap: 3.565 eV, spread 0.044 (3.536)
r²SCAN+rVV10 direct gap: 3.605 eV, spread 0.036 (3.573)
gap in the hybrid: 5.954 eV, spread 0.035 (5.928)
mean inverse hole mass: 0.24 per electron mass, spread 0.02 (0.23)
mean inverse electron mass: 1.37 per electron mass, spread 0.02 (1.35)

Polymorph F3 at 750 K: F3-83 49%, F3-197 30%, F3-24 20%, F3-1 1.3%. That is 2.7 effective orderings, and DFT moved 32% of the weight.
volume: 15.01 Å³/atom, spread 0.03 (15.03)
r²SCAN+rVV10 gap: 3.558 eV, spread 0.043 (3.533)
r²SCAN+rVV10 direct gap: 3.596 eV, spread 0.040 (3.569)
gap in the hybrid: 5.947 eV, spread 0.037 (5.924)
mean inverse hole mass: 0.24 per electron mass, spread 0.02 (0.23)
mean inverse electron mass: 1.37 per electron mass, spread 0.03 (1.35)

Polymorph F3 at 900 K: F3-83 42%, F3-197 40%, F3-24 17%. That is 2.8 effective orderings, and DFT moved 27% of the weight.
volume: 15.02 Å³/atom, spread 0.03 (15.03)
r²SCAN+rVV10 gap: 3.552 eV, spread 0.043 (3.531)
r²SCAN+rVV10 direct gap: 3.588 eV, spread 0.041 (3.566)
gap in the hybrid: 5.941 eV, spread 0.037 (5.922)
mean inverse hole mass: 0.24 per electron mass, spread 0.02 (0.23)
mean inverse electron mass: 1.36 per electron mass, spread 0.03 (1.35)

Polymorph F3 at 1050 K: F3-197 47%, F3-83 37%, F3-24 15%. That is 2.6 effective orderings, and DFT moved 23% of the weight.
volume: 15.02 Å³/atom, spread 0.03 (15.03)
r²SCAN+rVV10 gap: 3.547 eV, spread 0.042 (3.530)
r²SCAN+rVV10 direct gap: 3.583 eV, spread 0.042 (3.564)
gap in the hybrid: 5.936 eV, spread 0.037 (5.920)
mean inverse hole mass: 0.24 per electron mass, spread 0.02 (0.23)
mean inverse electron mass: 1.36 per electron mass, spread 0.03 (1.35)

Polymorph F3 at 1200 K: F3-197 53%, F3-83 33%, F3-24 14%. That is 2.5 effective orderings, and DFT moved 19% of the weight.
volume: 15.02 Å³/atom, spread 0.03 (15.03)
r²SCAN+rVV10 gap: 3.543 eV, spread 0.041 (3.528)
r²SCAN+rVV10 direct gap: 3.578 eV, spread 0.041 (3.562)
gap in the hybrid: 5.933 eV, spread 0.036 (5.919)
mean inverse hole mass: 0.23 per electron mass, spread 0.02 (0.23)
mean inverse electron mass: 1.35 per electron mass, spread 0.03 (1.34)

Polymorph F3 at 1500 K: F3-197 61%, F3-83 27%, F3-24 12%. That is 2.2 effective orderings, and DFT moved 15% of the weight.
volume: 15.02 Å³/atom, spread 0.03 (15.03)
r²SCAN+rVV10 gap: 3.538 eV, spread 0.039 (3.527)
r²SCAN+rVV10 direct gap: 3.572 eV, spread 0.040 (3.560)
gap in the hybrid: 5.928 eV, spread 0.035 (5.917)
mean inverse hole mass: 0.23 per electron mass, spread 0.02 (0.23)
mean inverse electron mass: 1.35 per electron mass, spread 0.02 (1.34)

Polymorph F3 at 1800 K: F3-197 66%, F3-83 24%, F3-24 10%. That is 2.0 effective orderings, and DFT moved 11% of the weight.
volume: 15.02 Å³/atom, spread 0.02 (15.03)
r²SCAN+rVV10 gap: 3.534 eV, spread 0.038 (3.526)
r²SCAN+rVV10 direct gap: 3.568 eV, spread 0.038 (3.559)
gap in the hybrid: 5.924 eV, spread 0.034 (5.916)
mean inverse hole mass: 0.23 per electron mass, spread 0.02 (0.23)
mean inverse electron mass: 1.35 per electron mass, spread 0.02 (1.34)

Polymorph S736, which is taken as one ordered structure:
volume: 14.86 Å³/atom
r²SCAN+rVV10 gap: 4.024 eV
r²SCAN+rVV10 direct gap: 4.024 eV
gap in the hybrid: 6.496 eV
mean inverse hole mass: 0.12 per electron mass
mean inverse electron mass: 1.41 per electron mass

Polymorph S689, which is taken as one ordered structure:
volume: 15.08 Å³/atom
r²SCAN+rVV10 gap: 3.570 eV
r²SCAN+rVV10 direct gap: 3.903 eV
gap in the hybrid: 5.932 eV
mean inverse hole mass: 0.25 per electron mass
mean inverse electron mass: 1.25 per electron mass

Polymorph S738 at 100 K, from its state S737 alone, its lowest in free energy:
volume: 15.02 Å³/atom
r²SCAN+rVV10 gap: 3.589 eV
r²SCAN+rVV10 direct gap: 4.040 eV
gap in the hybrid: 5.950 eV
mean inverse hole mass: 0.28 per electron mass
mean inverse electron mass: 1.46 per electron mass

Polymorph S738 at 200 K, from its state S737 alone, its lowest in free energy:
volume: 15.02 Å³/atom
r²SCAN+rVV10 gap: 3.589 eV
r²SCAN+rVV10 direct gap: 4.040 eV
gap in the hybrid: 5.950 eV
mean inverse hole mass: 0.28 per electron mass
mean inverse electron mass: 1.46 per electron mass

Polymorph S738 at 300 K, from its state S737 alone, its lowest in free energy:
volume: 15.02 Å³/atom
r²SCAN+rVV10 gap: 3.589 eV
r²SCAN+rVV10 direct gap: 4.040 eV
gap in the hybrid: 5.950 eV
mean inverse hole mass: 0.28 per electron mass
mean inverse electron mass: 1.46 per electron mass

Polymorph S738 at 450 K, from its state S737 alone, its lowest in free energy:
volume: 15.02 Å³/atom
r²SCAN+rVV10 gap: 3.589 eV
r²SCAN+rVV10 direct gap: 4.040 eV
gap in the hybrid: 5.950 eV
mean inverse hole mass: 0.28 per electron mass
mean inverse electron mass: 1.46 per electron mass

Polymorph S738 at 600 K, from its state S737 alone, its lowest in free energy:
volume: 15.02 Å³/atom
r²SCAN+rVV10 gap: 3.589 eV
r²SCAN+rVV10 direct gap: 4.040 eV
gap in the hybrid: 5.950 eV
mean inverse hole mass: 0.28 per electron mass
mean inverse electron mass: 1.46 per electron mass

Polymorph S738 at 750 K, from its state S738 alone, its lowest in free energy:
volume: 15.11 Å³/atom
r²SCAN+rVV10 gap: 3.503 eV
r²SCAN+rVV10 direct gap: 3.898 eV
gap in the hybrid: 5.877 eV
mean inverse hole mass: 0.26 per electron mass
mean inverse electron mass: 1.41 per electron mass

Polymorph S738 at 900 K, from its state S738 alone, its lowest in free energy:
volume: 15.11 Å³/atom
r²SCAN+rVV10 gap: 3.503 eV
r²SCAN+rVV10 direct gap: 3.898 eV
gap in the hybrid: 5.877 eV
mean inverse hole mass: 0.26 per electron mass
mean inverse electron mass: 1.41 per electron mass

Polymorph S738 at 1050 K, from its state S738 alone, its lowest in free energy:
volume: 15.11 Å³/atom
r²SCAN+rVV10 gap: 3.503 eV
r²SCAN+rVV10 direct gap: 3.898 eV
gap in the hybrid: 5.877 eV
mean inverse hole mass: 0.26 per electron mass
mean inverse electron mass: 1.41 per electron mass

Polymorph S738 at 1200 K, from its state S738 alone, its lowest in free energy:
volume: 15.11 Å³/atom
r²SCAN+rVV10 gap: 3.503 eV
r²SCAN+rVV10 direct gap: 3.898 eV
gap in the hybrid: 5.877 eV
mean inverse hole mass: 0.26 per electron mass
mean inverse electron mass: 1.41 per electron mass

Polymorph S738 at 1500 K, from its state S738 alone, its lowest in free energy:
volume: 15.11 Å³/atom
r²SCAN+rVV10 gap: 3.503 eV
r²SCAN+rVV10 direct gap: 3.898 eV
gap in the hybrid: 5.877 eV
mean inverse hole mass: 0.26 per electron mass
mean inverse electron mass: 1.41 per electron mass

Polymorph S738 at 1800 K, from its state S738 alone, its lowest in free energy:
volume: 15.11 Å³/atom
r²SCAN+rVV10 gap: 3.503 eV
r²SCAN+rVV10 direct gap: 3.898 eV
gap in the hybrid: 5.877 eV
mean inverse hole mass: 0.26 per electron mass
mean inverse electron mass: 1.41 per electron mass

Polymorph S724, which is taken as one ordered structure:
volume: 15.52 Å³/atom
r²SCAN+rVV10 gap: 3.411 eV
r²SCAN+rVV10 direct gap: 3.782 eV
gap in the hybrid: 5.770 eV
mean inverse hole mass: 0.21 per electron mass
mean inverse electron mass: 1.24 per electron mass

Polymorph S734, which is taken as one ordered structure:
volume: 15.40 Å³/atom
r²SCAN+rVV10 gap: 3.278 eV
r²SCAN+rVV10 direct gap: 3.603 eV
gap in the hybrid: 5.687 eV
mean inverse hole mass: 0.17 per electron mass
mean inverse electron mass: 1.39 per electron mass

Polymorph S2033, which is taken as one ordered structure:
volume: 11.56 Å³/atom
r²SCAN+rVV10 gap: 3.838 eV
r²SCAN+rVV10 direct gap: 3.850 eV
gap in the hybrid: 6.238 eV
mean inverse hole mass: 0.23 per electron mass
mean inverse electron mass: 0.62 per electron mass

Polymorph S1131, which is taken as one ordered structure:
volume: 13.57 Å³/atom
r²SCAN+rVV10 gap: 3.633 eV
r²SCAN+rVV10 direct gap: 3.659 eV
gap in the hybrid: 6.093 eV
mean inverse hole mass: 0.21 per electron mass
mean inverse electron mass: 0.88 per electron mass

Polymorph S1242, which is taken as one ordered structure:
volume: 14.77 Å³/atom
r²SCAN+rVV10 gap: 3.753 eV
r²SCAN+rVV10 direct gap: 3.753 eV
gap in the hybrid: 6.127 eV
mean inverse hole mass: 0.13 per electron mass
mean inverse electron mass: 1.17 per electron mass

The average r²SCAN+rVV10 gap of polymorph F1 at 300 K, as each ordering's share times its value:
F1-28: 0.6563 × 3.328 = 2.1842
F1-1: 0.1700 × 3.191 = 0.5425
F1-127: 0.1263 × 3.478 = 0.4393
F1-208: 0.0474 × 3.498 = 0.1658
The sum is 3.3318 over shares of 1.0000, which gives 3.332 eV.

The average r²SCAN+rVV10 gap of polymorph F1 at 900 K, as each ordering's share times its value:
F1-208: 0.3696 × 3.498 = 1.2930
F1-28: 0.3447 × 3.328 = 1.1472
F1-127: 0.2766 × 3.478 = 0.9622
F1-1: 0.0092 × 3.191 = 0.0293
The sum is 3.4316 over shares of 1.0001, which gives 3.431 eV.

The average r²SCAN+rVV10 gap of polymorph F2 at 300 K, as each ordering's share times its value:
F2-19: 0.5148 × 3.655 = 1.8816
F2-123: 0.2508 × 3.553 = 0.8912
F2-205: 0.1774 × 3.583 = 0.6355
F2-1: 0.0569 × 3.642 = 0.2073
The sum is 3.6156 over shares of 0.9999, which gives 3.616 eV.

The average r²SCAN+rVV10 gap of polymorph F2 at 900 K, as each ordering's share times its value:
F2-205: 0.4861 × 3.583 = 1.7415
F2-123: 0.2928 × 3.553 = 1.0404
F2-19: 0.2179 × 3.655 = 0.7964
F2-1: 0.0032 × 3.642 = 0.0117
The sum is 3.5900 over shares of 1.0000, which gives 3.590 eV.

The average r²SCAN+rVV10 gap of polymorph F3 at 300 K, as each ordering's share times its value:
F3-83: 0.6755 × 3.597 = 2.4300
F3-24: 0.2379 × 3.546 = 0.8436
F3-1: 0.0737 × 3.377 = 0.2488
F3-197: 0.0129 × 3.511 = 0.0452
The sum is 3.5677 over shares of 1.0000, which gives 3.568 eV.

The average r²SCAN+rVV10 gap of polymorph F3 at 900 K, as each ordering's share times its value:
F3-83: 0.4193 × 3.597 = 1.5084
F3-197: 0.3971 × 3.511 = 1.3941
F3-24: 0.1739 × 3.546 = 0.6167
F3-1: 0.0096 × 3.377 = 0.0325
The sum is 3.5517 over shares of 0.9999, which gives 3.552 eV.

The mean density of states of polymorph F1 at 300 K, per eV and atom, every 0.2 eV from -8 eV, with each ordering's valence top or Fermi level at 0:
0.22 0.23 0.21 0.19 0.36 0.47 0.50 0.59 0.53 0.32 0.11 0.01 0.09 0.29 0.33 0.31 0.51 0.72 0.68 0.66 0.71 0.73 0.73 0.63 0.77 0.87 0.80 0.91 0.99 0.92 0.82 0.35 0.31 0.41 0.10 0.10 0.02 0.10 0.06 0.16 0.16 0.01 0.00 0.00 0.00 0.00 0.00 0.00 0.00 0.00 0.00 0.00 0.00 0.00 0.00 0.00 0.00 0.01 0.04 0.06 0.09 0.13 0.09 0.14 0.16 0.16 0.20 0.24 0.24 0.16 0.08 0.18 0.19 0.15 0.17 0.20 0.25 0.26 0.32 0.36 0.36 0.40 0.45 0.50 0.50 0.53 0.51 0.48 0.44 0.46 0.46 0.42 0.44 0.40

The mean density of states of polymorph F1 at 900 K, per eV and atom, every 0.2 eV from -8 eV, with each ordering's valence top or Fermi level at 0:
0.22 0.23 0.23 0.19 0.34 0.46 0.50 0.59 0.57 0.34 0.10 0.00 0.08 0.29 0.33 0.31 0.50 0.72 0.69 0.65 0.71 0.72 0.75 0.63 0.78 0.87 0.83 0.90 0.96 0.95 0.84 0.35 0.29 0.43 0.10 0.10 0.02 0.10 0.06 0.16 0.16 0.01 0.00 0.00 0.00 0.00 0.00 0.00 0.00 0.00 0.00 0.00 0.00 0.00 0.00 0.00 0.00 0.01 0.02 0.06 0.10 0.13 0.10 0.11 0.16 0.16 0.21 0.25 0.26 0.17 0.11 0.13 0.17 0.14 0.18 0.19 0.25 0.28 0.31 0.33 0.39 0.42 0.45 0.52 0.50 0.51 0.50 0.45 0.44 0.45 0.43 0.43 0.46 0.40

The mean density of states of polymorph F2 at 300 K, per eV and atom, every 0.2 eV from -8 eV, with each ordering's valence top or Fermi level at 0:
0.28 0.23 0.13 0.17 0.41 0.56 0.53 0.51 0.44 0.28 0.11 0.02 0.08 0.40 0.37 0.33 0.63 0.60 0.72 0.66 0.68 0.79 0.76 0.71 0.77 0.84 0.87 0.98 0.88 0.80 0.74 0.34 0.49 0.14 0.03 0.10 0.08 0.12 0.11 0.16 0.11 0.01 0.00 0.00 0.00 0.00 0.00 0.00 0.00 0.00 0.00 0.00 0.00 0.00 0.00 0.00 0.00 0.00 0.01 0.04 0.08 0.10 0.17 0.21 0.18 0.17 0.18 0.16 0.18 0.24 0.25 0.20 0.15 0.16 0.21 0.23 0.22 0.23 0.28 0.28 0.34 0.42 0.48 0.55 0.59 0.58 0.55 0.53 0.54 0.49 0.50 0.46 0.40

The mean density of states of polymorph F2 at 900 K, per eV and atom, every 0.2 eV from -8 eV, with each ordering's valence top or Fermi level at 0:
0.27 0.25 0.15 0.16 0.36 0.54 0.55 0.55 0.46 0.24 0.12 0.04 0.07 0.38 0.37 0.32 0.62 0.61 0.71 0.66 0.66 0.79 0.77 0.72 0.78 0.83 0.85 0.97 0.91 0.78 0.74 0.37 0.47 0.17 0.02 0.09 0.09 0.12 0.09 0.17 0.11 0.01 0.00 0.00 0.00 0.00 0.00 0.00 0.00 0.00 0.00 0.00 0.00 0.00 0.00 0.00 0.00 0.00 0.01 0.04 0.08 0.09 0.15 0.21 0.17 0.18 0.17 0.17 0.18 0.25 0.25 0.21 0.16 0.16 0.20 0.22 0.20 0.22 0.31 0.32 0.35 0.42 0.46 0.53 0.55 0.57 0.55 0.52 0.54 0.50 0.50 0.45 0.40

The mean density of states of polymorph F3 at 300 K, per eV and atom, every 0.2 eV from -8 eV, with each ordering's valence top or Fermi level at 0:
0.27 0.23 0.14 0.16 0.43 0.53 0.46 0.46 0.45 0.39 0.14 0.01 0.05 0.34 0.39 0.28 0.53 0.64 0.74 0.73 0.65 0.71 0.80 0.75 0.83 0.85 0.85 0.96 0.88 0.80 0.73 0.42 0.49 0.15 0.04 0.11 0.08 0.12 0.12 0.14 0.10 0.01 0.00 0.00 0.00 0.00 0.00 0.00 0.00 0.00 0.00 0.00 0.00 0.00 0.00 0.00 0.00 0.00 0.01 0.05 0.09 0.14 0.14 0.16 0.18 0.16 0.16 0.21 0.22 0.25 0.23 0.17 0.13 0.15 0.22 0.22 0.22 0.22 0.25 0.31 0.37 0.40 0.50 0.56 0.59 0.57 0.57 0.54 0.49 0.50 0.46 0.44 0.42

The mean density of states of polymorph F3 at 900 K, per eV and atom, every 0.2 eV from -8 eV, with each ordering's valence top or Fermi level at 0:
0.26 0.24 0.15 0.16 0.39 0.52 0.51 0.52 0.43 0.34 0.14 0.01 0.05 0.34 0.39 0.27 0.53 0.65 0.73 0.72 0.66 0.73 0.81 0.75 0.81 0.84 0.83 0.98 0.90 0.80 0.71 0.41 0.50 0.16 0.04 0.11 0.08 0.12 0.11 0.14 0.10 0.01 0.00 0.00 0.00 0.00 0.00 0.00 0.00 0.00 0.00 0.00 0.00 0.00 0.00 0.00 0.00 0.00 0.02 0.06 0.08 0.13 0.16 0.17 0.16 0.17 0.19 0.21 0.21 0.24 0.22 0.20 0.12 0.14 0.21 0.22 0.22 0.23 0.26 0.33 0.38 0.42 0.48 0.52 0.58 0.59 0.57 0.55 0.49 0.49 0.46 0.44 0.41

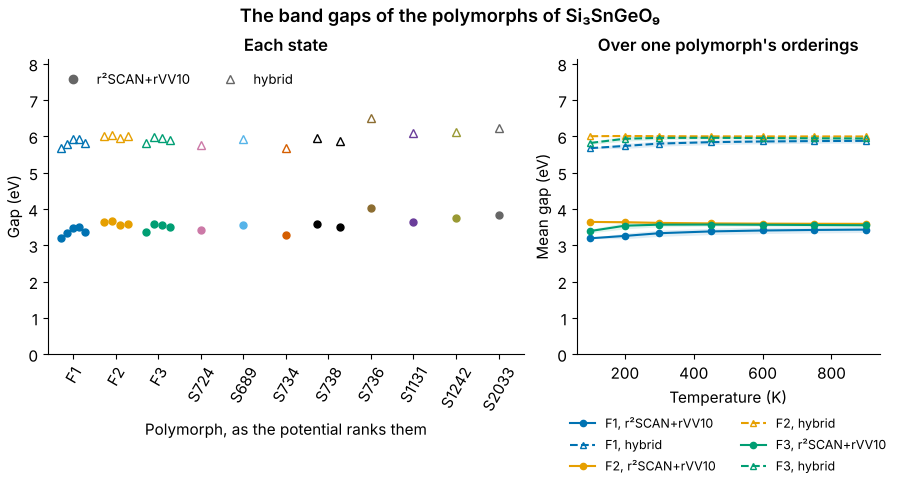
Left, the gaps of each polymorph's states that have DFT, with the hybrid's as triangles; in r²SCAN+rVV10 F1 has 3.19 to 3.50 eV, counting the cell that began quasirandom. Right, each polymorph with shared sites averaged over its own static orderings alone, with their spread shaded. In r²SCAN+rVV10 F1 has 3.33 eV at 300 K and 3.43 at 900 K; F2 has 3.62 eV at 300 K and 3.59 at 900 K; F3 has 3.57 eV at 300 K and 3.55 at 900 K.

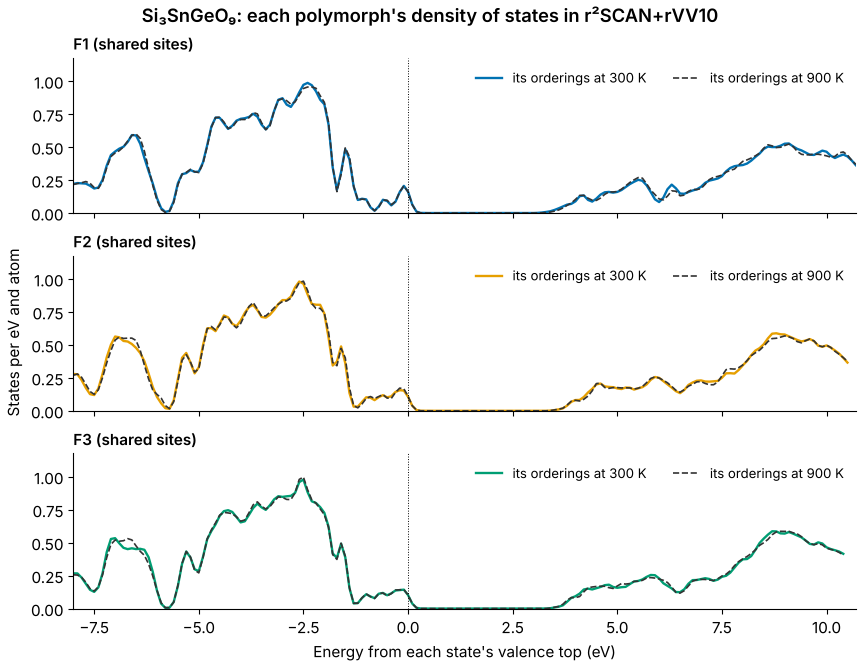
The density of states of F1, F2 and F3, the lowest 3 polymorphs in the potential at 300 K that have DFT. F1, F2 and F3 are each averaged over its own static orderings, as weighted at 300 and 900 K. Each state's valence top is put at 0, and each is smeared by 0.1 eV.
